# The statistical mechanics of Be3V3Cu2IO12

The nominal charges in Be3V3Cu2IO12 are Be +2, V +5, Cu +2, I -1 and O -2. This works out the orderings within each of its polymorphs, which polymorph is lowest at each temperature, and whether it would split into other compounds. These energies come from a learned interatomic potential, not from DFT, and are for static structures at zero pressure. Heights are in meV per atom above the lowest state that the search found. A structure is given by its space group, its conventional cell in Å and degrees, and one atom of each site, with its Wyckoff position and fractional coordinates. Wave vectors and meshes refer to the primitive cell that was calculated, which isn't always the one printed. An atom's neighbours are those within 1.2 times the distance of its nearest, with each distance scaled by the two atoms' covalent radii, and any within the sum of those radii.

## Exchanges

The energy in eV to exchange two atoms and relax, from the cheapest to the dearest exchange tried:
In S1, in a cell of 42 atoms: Be with V, 2.50 to 7.36; Be with Cu, 1.13 to 1.74; O with I, 2.89 to 4.36; V with Cu, 3.63 to 7.13.
In S2, in a cell of 42 atoms: Be with V, 1.60 to 5.74; Be with Cu, 1.19 to 2.04; O with I, 2.93 to 4.92; V with Cu, 3.53 to 6.72.
In S3, in a cell of 42 atoms: Be with V, 1.99 to 5.86; Be with Cu, 0.91 to 2.05; O with I, 3.12 to 4.34; V with Cu, 2.23 to 7.51.
In S4, in a cell of 42 atoms: Be with V, 1.87 to 6.40; Be with Cu, 0.87 to 2.31; O with I, 1.97 to 4.26; V with Cu, 3.12 to 6.97.
In S5, in a cell of 42 atoms: Be with V, 2.20 to 6.38; Be with Cu, 1.01 to 2.12; O with I, 2.59 to 4.25; V with Cu, 2.88 to 6.48.
In S6, in a cell of 42 atoms: Be with V, 3.50 to 6.74; Be with Cu, 1.19 to 2.01; O with I, 2.49 to 4.31; V with Cu, 3.21 to 6.25.
In S7, in a cell of 42 atoms: Be with V, 1.91 to 5.36; Be with Cu, 1.05 to 1.64; O with I, 2.16 to 3.65; V with Cu, 3.02 to 6.76.
In S8, in a cell of 42 atoms: Be with V, 1.42 to 6.31; Be with Cu, 0.99 to 1.77; O with I, 1.39 to 4.80; V with Cu, 2.74 to 6.68.
In S9, in a cell of 42 atoms: Be with V, 1.68 to 5.36; Be with Cu, 0.83 to 2.52; O with I, 2.10 to 4.08; V with Cu, 2.53 to 6.77.
In S10, in a cell of 42 atoms: Be with V, 2.00 to 5.65; Be with Cu, 1.20 to 2.27; O with I, 2.38 to 3.55; V with Cu, 3.01 to 7.32.
In S11, in a cell of 42 atoms: Be with V, 2.30 to 6.43; Be with Cu, 1.21 to 1.86; O with I, 2.34 to 3.60; V with Cu, 2.99 to 7.52.
In S12, in a cell of 42 atoms: Be with V, 2.24 to 7.89; Be with Cu, 1.07 to 1.66; O with I, 2.46 to 3.24; V with Cu, 2.70 to 5.63.

## Competing phases

196 phases of these elements were relaxed in the same potential. They are known or predicted structures, some with an element swapped. The lowest mixture of them with the composition Be3V3Cu2IO12, by shares of the atoms, with formation energies in eV per atom:
0.6429 of V2CuO6 (P-1), -1.9693
0.2857 of BeO (P63mc), -3.1169
0.0524 of Cu5I6 (C2), -0.2947
0.0190 of I2 (Cmce), 0.0000
The mixture's formation energy is -2.1720 and that of the lowest state of Be3V3Cu2IO12 is -2.0834 eV per atom, so the crystal lies 88.6 meV/atom above the mixture at 0 K, without zero-point energy. At 0 K in this potential, Be3V3Cu2IO12 is unstable against decomposition into V2CuO6, BeO, Cu5I6 and I2. A competing phase that the list lacks would raise that height.

Other phases, with the space group that each started in, its formation energy in eV per atom and its height in meV per atom above that mixture's plane, which isn't unique, as the mixture has fewer phases than elements:
V2O5 (Pmmn) -2.286, 0
V3O7 (C2/c) -2.346, 0
Cu4I5 (I-4) -0.287, +1
Cu3I4 (P-43m) -0.273, +4
CuI (F-43m) -0.319, +5
V3O7 (I4/mmm) -2.340, +6
BeO (F-43m) -3.110, +7
V2O5 (P21/m) -2.279, +7
CuI (P63mc) -0.314, +10
CuI (P3m1) -0.314, +10
V4O9 (Pnma) -2.368, +10
V6O13 (C2/m) -2.398, +15
V6O13 (P21/c) -2.398, +15
Cu5I7 (C2) -0.255, +16
BeO (P42/mnm) -3.099, +18
V3O7 (Pmmn) -2.328, +18
V2Cu2O7 (P-1) -1.749, +19
V2Cu2O7 (C2/c) -1.747, +21
V2Cu3O8 (P21/c) -1.605, +24
V6O13 (Fmmm) -2.389, +24
V4CuO11 (Cm) -2.083, +25
V2Cu2O7 (Fdd2) -1.743, +25
V2Cu3O8 (P-1) -1.601, +28
Cu2I3 (Imm2) -0.227, +33
V6Cu11O26 (P-1) -1.522, +35
Cu13I15 (Cm) -0.266, +35
Cu16I19 (Cm) -0.254, +42
V2O5 (Pnma) -2.242, +44
VO2 (P21/c) -2.441, +46
BeV2O6 (C2/c) -2.419, +51
CuI2 (C2/m) -0.164, +52
V4Cu2O11 (C2/m) -1.968, +54
VO2 (P42/mnm) -2.433, +54
V2Cu5O10 (P21/c) -1.394, +55
VCuO3 (R-3) -1.780, +57
CuI7 (P-1) -0.023, +58
V5O12 (P1) -2.262, +60
Be2V2O7 (P-1) -2.526, +62
V3CuO8 (C2/m) -2.033, +66
CuI (I4/m) -0.258, +66
CuI3 (P-1) -0.093, +69
V3CuO8 (Cm) -2.029, +70
V4Cu3O12 (Im-3) -1.828, +72
V9O17 (P-1) -2.468, +73
V9O17 (P-1) -2.467, +74
V8O15 (P-1) -2.473, +76
Be2V2O7 (C2/c) -2.509, +79
V5O12 (P21/c) -2.242, +79
VCuO3 (Cm) -1.757, +80
V7O13 (P-1) -2.475, +82
V5O12 (C2) -2.238, +83
CuI2 (P-4m2) -0.133, +83
V6O11 (P-1) -2.483, +87
V6O11 (P-1) -2.482, +88
VIO2 (Pnma) -1.772, +93
V5O9 (P-1) -2.494, +94
VCuO3 (Im-3) -1.741, +96
BeV3O6 (Pnma) -2.644, +111
V4O7 (P-1) -2.504, +112
V5O12 (C2) -2.209, +113
V3CuO8 (P213) -1.981, +118
I2 (Immm) 0.119, +118
CuI2 (P42/mmc) -0.090, +126
VCuO3 (Cm) -1.711, +126
CuO (Cccm) -0.734, +129
CuO (C2/c) -0.733, +129
CuO (P42/mmc) -0.733, +129
V3Cu3O8 (R-3m) -1.755, +137
I2 (I4/mmm) 0.141, +141
V3O5 (C2/c) -2.520, +143
V3O5 (P21/c) -2.520, +144
V3O5 (C2/c) -2.520, +144
V6O11 (Cmcm) -2.424, +146
VCu3O4 (C2/c) -1.290, +155
VO3 (C2/m) -1.978, +156
VCu3O4 (I-42m) -1.278, +167
V2CuO4 (Fd-3m) -2.042, +182
Cu4O3 (I41/amd) -0.646, +185
BeV2O4 (Pnma) -2.681, +188
Cu2I5 (I4/mmm) 0.013, +198
VCuO4 (Imma) -1.504, +207
V2O3 (C2/c) -2.523, +246
Cu8O7 (Cm) -0.600, +248
V2O3 (Ia-3) -2.516, +253
Cu2O (Pn-3m) -0.535, +256
Cu8O7 (C2) -0.590, +258
V5O8 (C2/m) -2.443, +262
V2Cu3O9 (P21/m) -1.328, +262
VIO5 (Cc) -1.239, +288
Cu3O4 (P21/c) -0.568, +325
V2O3 (C2/m) -2.439, +331
VI3O (C2/m) -0.919, +358
VI2O (C2/m) -1.233, +364
VI2O (Immm) -1.233, +364
CuI2O6 (P21/m) -0.414, +376
CuI2O6 (P21) -0.411, +379
BeI2O6 (C2/c) -0.856, +435
BeI2O6 (P21) -0.847, +444
Cu3O4 (Ibam) -0.446, +447
VI4O12 (P-1) -0.608, +464
Cu2O3 (Fdd2) -0.433, +472
CuIO4 (Pnma) -0.338, +488
VIO7 (P21/c) -0.928, +499
Cu3I6O20 (P-1) -0.305, +505
I2O3 (P21/c) -0.136, +510
IO2 (P21/c) -0.202, +516
V3O4 (Fd-3m) -2.373, +517
VIO (Pmmn) -1.609, +519
Cu2O3 (Ia-3) -0.381, +524
V3O4 (Pbcm) -2.364, +526
I2O5 (P21/c) -0.209, +559
VI4 (Pmc21) -0.432, +630
VI4 (P-1) -0.421, +640
Cu (Fm-3m) 0.000, +648
Cu (P63/mmc) 0.003, +652
Cu (P63/mmc) 0.008, +656
VI4 (P2/c) -0.384, +678
VI3 (R-3) -0.630, +698
VI3 (P3112) -0.628, +700
VI3 (C2/m) -0.613, +714
V3I7O (P3m1) -0.798, +748
IO3 (P-1) -0.053, +755
V3I8 (R-3m) -0.652, +796
BeI2 (I41/acd) -0.719, +1000
BeI2 (Ibam) -0.704, +1015
VI2 (P-3m1) -0.743, +1027
VI2 (C2/m) -0.742, +1028
VI2 (Cmc21) -0.742, +1028
BeI2 (I-43m) -0.675, +1044
VO (Pm-3m) -2.126, +1067
BeI2 (P3221) -0.652, +1068
O2 (C2/m) 0.000, +1076
O2 (P41212) 0.000, +1076
BeCu9 (P4/mmm) -0.005, +1094
BeCu8 (I4/mmm) 0.016, +1165
BeCu7 (Fm-3m) 0.024, +1236
BeCu5 (P4/mmm) -0.009, +1391
BeCu4 (I4/mmm) -0.011, +1539
BeCu3 (P4/mmm) -0.017, +1759
BeCu3 (P-6m2) 0.035, +1810
BeCu3 (R-3m) 0.037, +1812
Be3Cu7 (C2/m) 0.009, +2010
BeCu2 (I4/mmm) -0.032, +2119
Be3Cu5 (P4/mmm) -0.037, +2302
Be2Cu3 (P4/mmm) -0.042, +2410
Be3Cu4 (I4/mmm) -0.046, +2534
Be3Cu4 (I4/mmm) -0.016, +2565
Be4Cu5 (P63/mcm) 0.009, +2662
BeCu (Pm-3m) -0.060, +2843
BeCu (P213) 0.014, +2917
Be7Cu6 (R-3m) -0.065, +3012
Be3Cu2 (P4/mmm) -0.034, +3320
Be5Cu3 (P4/mmm) -0.032, +3435
V3Cu2 (I4/mmm) 0.033, +3478
Be2Cu (Fd-3m) -0.102, +3552
V2Cu (P21/m) 0.057, +3812
Be3Cu (R3m) -0.074, +3957
Be3Cu (P63/mmc) -0.014, +4017
Be3Cu (Fm-3m) -0.005, +4025
V3Cu (Cmmm) 0.035, +4179
V3Cu (Pm-3n) 0.074, +4218
V8O (P42/mnm) -0.535, +4304
Be5Cu (F-43m) -0.039, +4367
V5Cu (Cmmm) 0.067, +4600
V9Cu (Cmmm) 0.019, +4862
Be2V (Fd-3m) -0.211, +4997
Be2V (P63/mmc) -0.208, +5001
Be3V (R-3m) -0.180, +5015
Be17V2 (R-3m) -0.114, +5060
Be12V (I4/mmm) -0.092, +5077
Be3V (Pm-3m) -0.109, +5087
Be5V (P6/mmm) -0.094, +5089
Be (P63/mmc) 0.000, +5158
Be2V3 (P4/mbm) -0.048, +5200
Be (P42/mnm) 0.054, +5211
BeV2 (I4/mcm) -0.039, +5220
Be (Im-3m) 0.099, +5256
V (Im-3m) 0.000, +5309
BeV8 (I4/mmm) 0.021, +5313
V (Fm-3m) 0.234, +5544
V (P63/mmc) 0.262, +5572

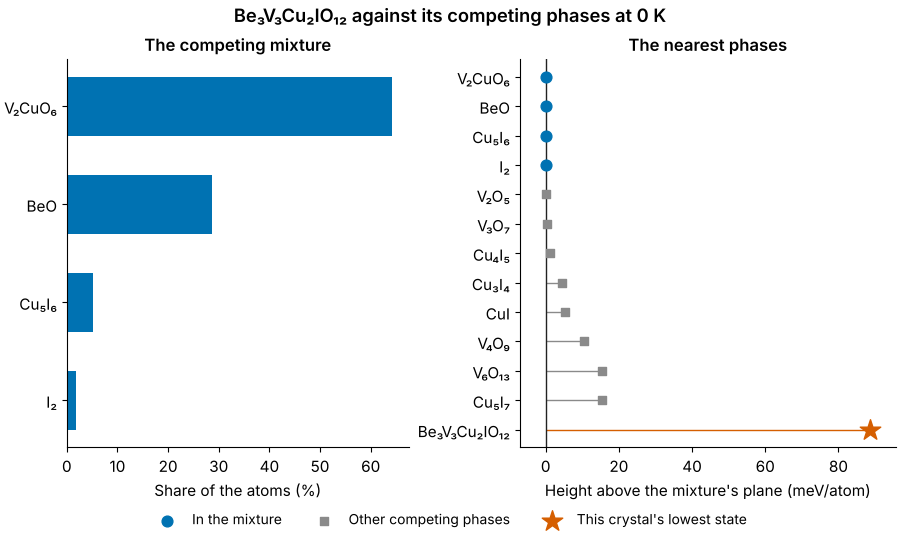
At 0 K the lowest state of Be3V3Cu2IO12 lies 88.6 meV/atom above the lowest mixture of the competing phases that were tried, which by shares of the atoms is 64% V2CuO6, 29% BeO, 5.2% Cu5I6 and 1.9% I2. On the right, the lowest form of each nearby phase is set against a plane through the mixture's energies. With fewer phases than elements that plane isn't unique, so the other phases' heights depend on its choice.

## The polymorphs against temperature

A polymorph is one ordered structure, or one framework with all its orderings, and states of nearly the same structure count as one. Its free energy is its static energy, with the free energy of its own orderings if it has any, plus harmonic vibrations, which for a framework are interpolated between those of up to three orderings. The symmetry copies of a framework's lowest ordering don't count as entropy in it. Polymorphs don't mix: at each temperature the crystal takes the one of lowest free energy. The harmonic estimate flatters floppy frameworks, above all when hot, and knows nothing of melting. Orderings are worked out for only a few frameworks at most, so any other polymorph has no entropy of mixing, and its free energy is an upper bound.

The polymorphs in order of free energy at 300 K, with the space group (at a tolerance of its own, so it can differ from the other tables') and the volume in Å³/atom of the lowest state, and the energy in meV per atom above the products: static, and then the free energy at 100, 300, 600 and 900 K:
S1, P42, 13.62: +88.6; +85.8, +83.9, +83.7, +87.6
S2, P1, 14.62: +93.5; +90.4, +87.2, +85.2, +87.3
S3, P1, 14.81: +96.1; +92.5, +88.3, +84.8, +85.3
S12, P1, 15.88: +98.1; +93.9, +88.7, +83.6, +82.5
S6, P1, 15.73: +97.1; +93.3, +88.8, +84.8, +84.8
S5, P1, 14.78: +96.9; +93.2, +88.9, +85.2, +85.6
S11, P1, 15.74: +98.0; +94.0, +89.0, +84.3, +83.7 (its lowest state is S10)
S19, P1, 15.83: +99.0; +94.7, +89.6, +84.6, +83.7
S4, P1, 14.76: +96.5; +93.2, +90.0, +87.8, +89.8
S16, P1, 15.75: +98.5; +94.7, +90.1, +85.9, +85.8
S15, P1, 14.66: +98.2; +94.5, +90.2, +86.4, +86.8
S17, P1, 14.34: +98.7; +95.0, +91.2, +88.1, +89.1
S9, P1, 14.43: +97.7; +94.4, +91.4, +89.6, +91.9
S7, P1, 13.93: +97.5; +94.4, +91.6, +90.1, +92.8
S23, P1, 14.62: +100.9; +96.9, +92.2, +87.8, +87.4
S29, P1, 15.56: +101.5; +97.6, +92.6, +87.8, +87.1
S32, P1, 14.70: +102.0; +98.1, +92.9, +87.8, +87.0

Would Be3V3Cu2IO12 split into other compounds? At each temperature in K, its lowest polymorph, that polymorph's free energy in meV per atom above the products', so that it splits where this is positive, and the reaction:
0 (static): S1, +88.6; 10 Be3V3Cu2IO12 → 15 V2CuO6 + 30 BeO + Cu5I6 + 4 I (as solid I2)
100: S1, +85.8; 10 Be3V3Cu2IO12 → 15 V2CuO6 + 30 BeO + Cu5I6 + 4 I (as solid I2)
200: S1, +85.0; 10 Be3V3Cu2IO12 → 15 V2CuO6 + 30 BeO + Cu5I6 + 4 I (as solid I2)
300: S1, +83.9; 2 Be3V3Cu2IO12 → 3 V2CuO6 + 6 BeO + I (as solid I2) + CuI
450: S1, +83.0; 4 Be3V3Cu2IO12 → 6 V2CuO6 + 12 BeO + 2 CuI + I2 (gas)
600: S12, +83.6; 4 Be3V3Cu2IO12 → 6 V2CuO6 + 12 BeO + 2 CuI + I2 (gas)
750: S12, +82.5; 4 Be3V3Cu2IO12 → 3 V2O5 + 12 BeO + 2 CuI + 3 V2Cu2O7 + I2 (gas)
900: S12, +82.5; 4 Be3V3Cu2IO12 → 3 V2O5 + 12 BeO + 2 CuI + 3 V2Cu2O7 + I2 (gas)

In this potential, at 100 and 200 K Be3V3Cu2IO12 is unstable, and would split into BeO, Cu5I6, I2 and V2CuO6; at 300 K it is unstable, and would split into BeO, CuI, I2 and V2CuO6; at 450 and 600 K it is unstable, and would split into BeO, CuI, V2CuO6 and I2 gas; at 750 and 900 K it is unstable, and would split into BeO, CuI, V2Cu2O7, V2O5 and I2 gas. The products are the lowest mixture of the competing phases at each temperature, as ordered harmonic solids or ideal gases at 1 bar. There are no liquids, so a temperature at which a gas appears is rough. They form no solid solutions, which flatters a hot crystal. Nothing here says how fast it would split.

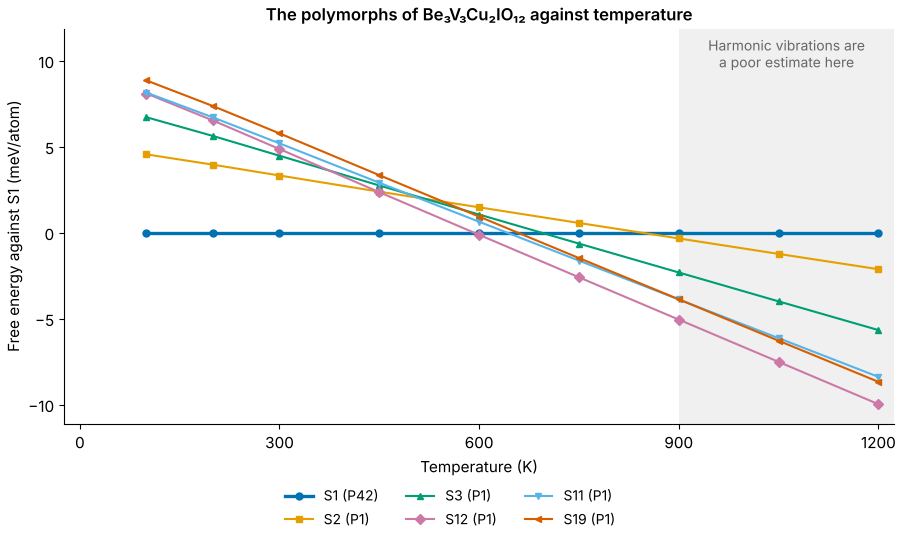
The free energies of the 6 polymorphs that come nearest to the lowest at some temperature up to 900 K, each with harmonic vibrations and any orderings of its own. The lowest is S1 from 100 to 450 K and S12 from 600 to 900 K. The next is S2 at 300 K, 3.3 meV/atom higher, and S11 at 900 K, 1.2 meV/atom higher.

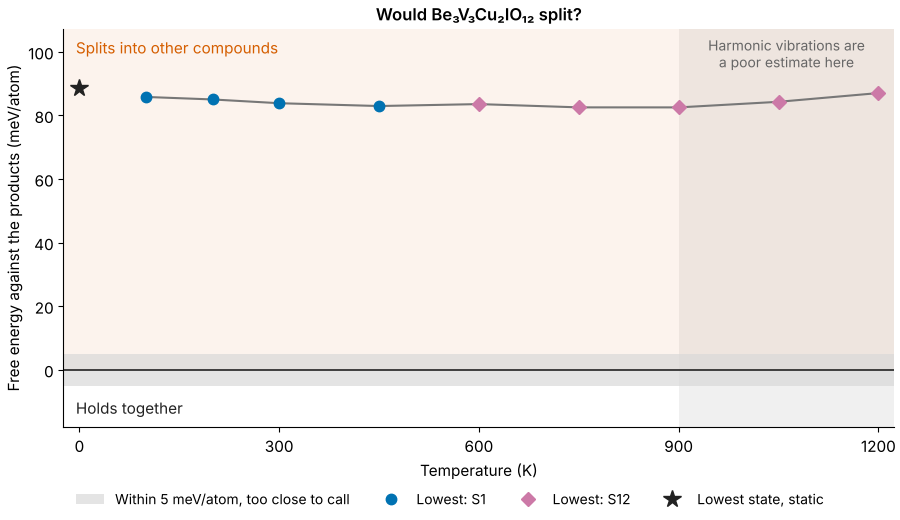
The free energy of the lowest polymorph against the lowest products at each temperature, in the learned potential with harmonic vibrations on both sides. It lies at +83.9 meV/atom at 300 K and +82.5 at 900 K. The products are BeO, CuI, I2 and V2CuO6 at 300 K, and BeO, CuI, V2Cu2O7, V2O5 and I2 gas at 900 K. By 1200 K they are BeO, V2Cu2O7, V2O5, VCuO3 and I2 gas. They form no solid solutions, and nothing is allowed to melt.
